# Growing a film: the amorphous limit and substrates: YMnCNO3, polymorph S17

The nominal charges in YMnCNO3 are Y +3, Mn +2, C +4, N -3 and O -2.

Five copies of S1, of 112 atoms each, were melted in the learned potential at 3200 K, which is superheated and no melting point, and held there for 8 ps. Each liquid was relaxed as it stood, and also cooled from 2400 to 640 K at 55 K/ps and then relaxed.

To melt it, the crystal was expanded and heated in steps. The slowest element's mean square displacement in each step, as the median of the five, and then in each held liquid over its second half:
```
1200 K  0.48 Å²
1600 K  0.93 Å²
2000 K  1.54 Å²
2500 K  3.82 Å²
3200 K  8.88 Å²
in the liquids: 11.3 11.0 12.4 15.3 20.2 Å²
```

Energies in meV/atom at 0 K. Strongest Bragg peak (S1 has 0.85; above 0.5 not counted as a glass). Share of the nominal anions bonded to another one.
```
melt  quench   E - E(S1)  V/V(S1)  Bragg peak  paired anions
   1  at once     +128.1     1.08        0.18           0.00
   2  at once     +128.8     1.08        0.16           0.00
   3  at once     +128.2     1.07        0.17           0.00
   4  at once     +148.4     1.09        0.18           0.00
   5  at once     +192.4     1.13        0.15           0.03
   1  cooled       +98.8     1.08        0.21           0.00
   2  cooled       +83.5     1.07        0.16           0.00
   3  cooled      +102.7     1.05        0.16           0.00
   4  cooled      +100.3     1.06        0.20           0.00
   5  cooled      +110.4     1.06        0.16           0.00
at once: 5 glasses, lowest +128.1, mean +145.2, standard deviation 27.8
cooled: 5 glasses, lowest +83.5, mean +99.1, standard deviation 9.8
```

The samples are small and were cooled in picoseconds, so a real amorphous film would lie lower, and the limit is an upper bound. The standard deviation is between melts, and leaves out the error of the potential. Only lattices were compared, with nothing calculated of the interface or of reactions at it. Matches in large cells often arise by chance.

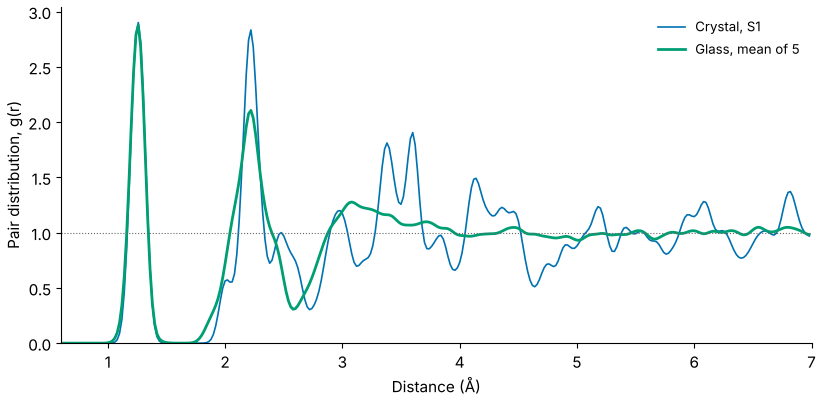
The pair distribution of all atoms in S1 and in the cooled glasses, broadened by 0.05 Å.

Each close polymorph's matches follow. Planes are indexed in the conventional cell on the first line, and a positive strain stretches the film.

```
S17: P1, a b c 3.582 6.882 14.588, angles 77.6 88.3 75.4, from DFT
substrate  face        film plane  cells, film:substrate  area (Å²)  film's strains (%)
InP        (1 1 1)     (0 1 0)                       2:7      105.0  +1.85 -1.29
Pt         (1 1 1)     (0 1 1)                      2:16      106.9  +2.79 -1.03
substrates that match: 2 of 29
```

```
S1: P-1, a b c 3.614 8.838 11.285, angles 96.2 98.8 101.0, from DFT
substrate  face        film plane  cells, film:substrate  area (Å²)  film's strains (%)
MgF2       (1 1 0)     (0 1 0)                       2:4       78.8  -0.27 -2.03
Pt         (1 1 1)     (0 1 0)                      2:12       80.2  +1.85 -2.32
MgO        (1 1 0)     (0 1 1)                       2:9      111.5  +2.08 +0.30
substrates that match: 3 of 29
```

```
S4: P1, a b c 3.590 7.542 13.169, angles 104.8 91.2 91.0, from DFT
substrate  face        film plane  cells, film:substrate  area (Å²)  film's strains (%)
TiO2       (1 1 0)     (0 1 -1)                      2:5       95.6  +2.04 -2.59
MgF2       (1 1 0)     (0 1 1)                       2:6      118.1  +0.42 -2.24
substrates that match: 2 of 29
```

```
S3: P2, a b c 7.549 3.617 13.104, angles 90.0 104.6 90.0, from DFT
substrate  face        film plane  cells, film:substrate  area (Å²)  film's strains (%)
Pt         (1 1 1)     (1 0 0)                      2:14       93.6  +1.61 -2.85
MgF2       (1 1 0)     (1 0 1)                       2:6      118.1  +0.48 -2.62
substrates that match: 2 of 29
```

```
F2: P1, a b c 7.561 8.453 8.558, angles 74.2 85.5 72.3, from DFT, at this ordering's positions with shared sites taken as one
substrate  face        film plane  cells, film:substrate  area (Å²)  film's strains (%)
CaF2       (1 1 1)     (0 1 1)                       1:6       76.1  +1.24 -1.43
Si         (1 1 1)     (0 1 1)                       1:6       76.7  +1.64 -1.03
GaP        (1 1 1)     (0 1 1)                       1:6       76.9  +1.73 -0.95
ZnO        (0 0 0 1)   (1 1 0)                       1:9       81.4  +2.30 -0.31
substrates that match: 4 of 29
```

```
F1: P1, a b c 3.522 6.992 7.783, angles 68.2 78.7 75.6, from DFT, at this ordering's positions with shared sites taken as one
substrate  face        film plane  cells, film:substrate  area (Å²)  film's strains (%)
MgF2       (1 1 0)     (0 1 1)                       2:3       59.1  +1.80 -0.79
InP        (1 1 1)     (0 1 1)                       2:4       60.0  +3.00 -0.36
Ge         (1 1 1)     (0 1 -1)                      2:6       83.1  +1.95 -2.01
GaAs       (1 1 1)     (0 1 -1)                      2:6       82.9  +1.87 -2.09
Pt         (1 1 1)     (1 0 0)                      2:15      100.2  +0.35 -1.12
Cu         (1 1 1)     (1 0 0)                      2:18       98.8  +0.79 -2.94
substrates that match: 6 of 29
```

```
F3: P1, a b c 3.491 8.897 11.223, angles 83.0 82.0 80.1, from DFT, at this ordering's positions with shared sites taken as one
substrate  face        film plane  cells, film:substrate  area (Å²)  film's strains (%)
MgF2       (1 1 0)     (0 1 0)                       2:4       78.8  +2.73 -1.18
substrates that match: 1 of 29
```

```
S5: P-1, a b c 7.266 8.272 13.539, angles 106.5 91.6 114.9, from DFT
substrate  face        film plane  cells, film:substrate  area (Å²)  film's strains (%)
MgF2       (1 1 0)     (0 1 0)                       1:5       98.4  +2.08 -1.93
MgO        (0 0 1)     (1 -1 0)                     1:12      105.2  -0.33 -2.69
substrates that match: 2 of 29
```

```
S8: Pc, a b c 7.550 3.639 13.035, angles 90.0 104.5 90.0, from DFT
substrate  face        film plane  cells, film:substrate  area (Å²)  film's strains (%)
Pt         (1 1 1)     (1 0 0)                      2:14       93.6  +0.98 -2.34
MgF2       (1 1 0)     (1 0 1)                       2:6      118.1  +0.40 -2.74
substrates that match: 2 of 29
```

Those substrates' conventional cells, in Å, as relaxed in r²SCAN+rVV10:
```
InP      F-43m     5.887 5.887 5.887
Pt       Fm-3m     3.929 3.929 3.929
MgF2     P4_2/mnm  4.595 4.595 3.030
MgO      Fm-3m     4.187 4.187 4.187
TiO2     P4_2/mnm  4.583 4.583 2.951
CaF2     Fm-3m     5.413 5.413 5.413
Si       Fd-3m     5.434 5.434 5.434
GaP      F-43m     5.439 5.439 5.439
ZnO      P6_3mc    3.231 3.231 5.201
Ge       Fd-3m     5.654 5.654 5.654
GaAs     F-43m     5.649 5.649 5.649
Cu       Fm-3m     3.561 3.561 3.561
```
